# Phonon polaritons: AlAsXeO5, polymorph S16

The nominal charges in AlAsXeO5 are Al +3, As +5, Xe +2 and O -2.

The modes are from r²SCAN+rVV10, and the response to a field from HSE06, in our DFT code. The log of the vibrations tells of the spins.

Light and a polar vibration of the same frequency mix into a phonon polariton. Its wave vector is k = 2πν√ε(ν), where ε(ν) is ε∞ plus each mode's S/(ν₀² − ν²). The strengths S follow from the Born charges and the modes, and are printed in the log of the infrared spectrum.

With ε∞ of 2.196, 2.196 and 2.178 along x, y and z, and without damping, these give the following. A dash marks a negative permittivity, at which no wave travels.

| cm⁻¹ | ε xx | ε yy | ε zz | k/2π along x, y, z's fields (cm⁻¹) |
| --- | --- | --- | --- | --- |
| 25.4 | 3.80 | 3.80 | 2.62 | 50 50 41 |
| 50.4 | 3.85 | 3.85 | 2.62 | 99 99 82 |
| 75.4 | 3.95 | 3.95 | 2.63 | 150 150 122 |
| 100.4 | 4.40 | 4.40 | 2.63 | 211 211 163 |
| 125.4 | 3.93 | 3.93 | 2.64 | 249 249 204 |
| 150.4 | 4.39 | 4.39 | 2.65 | 315 315 245 |
| 175.4 | 5.93 | 5.93 | 2.66 | 427 427 286 |
| 200.4 | 2.48 | 2.48 | 2.68 | 316 316 328 |
| 225.4 | 3.89 | 3.89 | 2.69 | 445 445 370 |
| 250.4 | 4.71 | 4.71 | 2.72 | 543 543 413 |
| 275.4 | 6.08 | 6.08 | 2.74 | 679 679 456 |
| 300.4 | 11.11 | 11.11 | 2.78 | 1001 1001 501 |
| 325.4 | -16.74 | -16.74 | 2.82 | – – 547 |
| 350.4 | -1.75 | -1.75 | 2.88 | – – 595 |
| 375.4 | 0.23 | 0.23 | 2.96 | 182 182 646 |
| 400.4 | 1.03 | 1.03 | 3.07 | 406 406 702 |
| 425.4 | 1.47 | 1.47 | 3.27 | 515 515 769 |
| 450.4 | 1.75 | 1.75 | -1.65 | 596 596 – |
| 475.4 | 1.96 | 1.96 | 3.76 | 665 665 922 |
| 500.4 | 2.13 | 2.13 | 4.99 | 730 730 1118 |
| 525.4 | 2.29 | 2.29 | 17.52 | 794 794 2199 |
| 550.4 | 2.47 | 2.47 | -1.58 | 865 865 – |
| 575.4 | 2.80 | 2.80 | 0.66 | 962 962 466 |
| 600.4 | 8.55 | 8.55 | 1.29 | 1756 1756 683 |
| 625.4 | 1.81 | 1.81 | 1.60 | 842 842 791 |
| 650.4 | 2.21 | 2.21 | 1.78 | 966 966 869 |
| 675.4 | 2.38 | 2.38 | 1.91 | 1043 1043 933 |
| 700.4 | 2.51 | 2.51 | 2.00 | 1110 1110 990 |
| 725.4 | 2.63 | 2.63 | 2.07 | 1177 1177 1044 |
| 750.4 | 2.76 | 2.76 | 2.13 | 1246 1246 1095 |
| 775.4 | 2.90 | 2.90 | 2.18 | 1320 1320 1146 |
| 800.4 | 3.07 | 3.07 | 2.23 | 1402 1402 1196 |
| 825.4 | 3.30 | 3.30 | 2.28 | 1500 1500 1247 |
| 850.4 | 3.64 | 3.64 | 2.33 | 1622 1622 1299 |
| 875.4 | 4.20 | 4.20 | 2.39 | 1793 1793 1352 |
| 900.4 | 5.33 | 5.33 | 2.45 | 2079 2079 1409 |
| 925.4 | 8.98 | 8.98 | 2.53 | 2774 2774 1471 |
| 950.4 | -51.92 | -51.92 | 2.63 | – – 1541 |
| 975.4 | -3.35 | -3.35 | 2.78 | – – 1625 |
| 1000.4 | -0.75 | -0.75 | 3.03 | – – 1740 |
| 1025.4 | 0.18 | 0.18 | 3.88 | 437 437 2020 |
| 1050.4 | 0.66 | 0.66 | 3.75 | 856 856 2035 |
| 1075.4 | 0.96 | 0.96 | 8.68 | 1054 1054 3168 |
| 1100.4 | 1.16 | 1.16 | -2.41 | 1185 1185 – |
| 1125.4 | 1.31 | 1.31 | 0.40 | 1286 1286 712 |
| 1150.4 | 1.42 | 1.42 | 1.06 | 1369 1369 1184 |
| 1175.4 | 1.50 | 1.50 | 1.36 | 1440 1440 1369 |
| 1200.4 | 1.57 | 1.57 | 1.53 | 1505 1505 1483 |
| 1225.4 | 1.63 | 1.63 | 1.64 | 1564 1564 1568 |
| 1250.4 | 1.68 | 1.68 | 1.71 | 1620 1620 1637 |
| 1275.4 | 1.72 | 1.72 | 1.77 | 1672 1672 1698 |
| 1300.4 | 1.75 | 1.75 | 1.82 | 1722 1722 1754 |
| 1325.4 | 1.79 | 1.79 | 1.85 | 1771 1771 1805 |
| 1350.4 | 1.81 | 1.81 | 1.88 | 1818 1818 1854 |
| 1375.4 | 1.84 | 1.84 | 1.91 | 1864 1864 1901 |
| 1400.4 | 1.86 | 1.86 | 1.93 | 1909 1909 1946 |
| 1425.4 | 1.88 | 1.88 | 1.95 | 1953 1953 1990 |
| 1450.4 | 1.90 | 1.90 | 1.96 | 1997 1997 2033 |
| 1475.4 | 1.91 | 1.91 | 1.98 | 2040 2040 2075 |
| 1500.4 | 1.93 | 1.93 | 1.99 | 2082 2082 2117 |
| 1525.4 | 1.94 | 1.94 | 2.00 | 2124 2124 2158 |
| 1550.4 | 1.95 | 1.95 | 2.01 | 2166 2166 2199 |
| 1575.4 | 1.96 | 1.96 | 2.02 | 2207 2207 2240 |
| 1600.4 | 1.97 | 1.97 | 2.03 | 2248 2248 2280 |
| 1625.4 | 1.98 | 1.98 | 2.04 | 2288 2288 2319 |
| 1650.4 | 1.99 | 1.99 | 2.04 | 2329 2329 2359 |
| 1675.4 | 2.00 | 2.00 | 2.05 | 2369 2369 2398 |
| 1700.4 | 2.01 | 2.01 | 2.06 | 2409 2409 2438 |
| 1725.4 | 2.01 | 2.01 | 2.06 | 2449 2449 2477 |
| 1750.4 | 2.02 | 2.02 | 2.07 | 2489 2489 2516 |
| 1775.4 | 2.03 | 2.03 | 2.07 | 2528 2528 2554 |
| 1800.4 | 2.03 | 2.03 | 2.07 | 2568 2568 2593 |
| 1825.4 | 2.04 | 2.04 | 2.08 | 2607 2607 2632 |
| 1850.4 | 2.04 | 2.04 | 2.08 | 2646 2646 2670 |
| 1875.4 | 2.05 | 2.05 | 2.09 | 2685 2685 2708 |
| 1900.4 | 2.05 | 2.05 | 2.09 | 2724 2724 2747 |
| 1925.4 | 2.06 | 2.06 | 2.09 | 2763 2763 2785 |
| 1950.4 | 2.06 | 2.06 | 2.09 | 2802 2802 2823 |
| 1975.4 | 2.07 | 2.07 | 2.10 | 2841 2841 2861 |

Where some of the whole tensor's principal values are negative and others positive the crystal is hyperbolic, and guides light on cones. These are the ranges over which the number of negative values stays the same, leaving out those narrower than 3 cm⁻¹:

| From (cm⁻¹) | To (cm⁻¹) | Signs |
| --- | --- | --- |
| 187 | 192 | two negative |
| 318 | 370 | two negative |
| 531 | 563 | one principal value negative |
| 603 | 608 | two negative |
| 948 | 1019 | two negative |
| 1086 | 1118 | one principal value negative |

A flat face binds a surface polariton near where ε rises through −1, and a small sphere resonates where it rises through −2. Taking each axis as if it were isotropic, and leaving out crossings that lie within 1 cm⁻¹ of a mode with strength along that axis:

| Axis | ε = −1 (cm⁻¹) | ε = −2 (cm⁻¹) |
| --- | --- | --- |
| x | 191, 357, 607, 996 | 191, 349, 606, 985 |
| y | 191, 357, 607, 996 | 191, 349, 606, 985 |
| z | 554, 1107 | 549, 1102 |

With a break of under 0.5 cm⁻¹ taken as none, the widest band in which ε is under −1 is 947.5–996.2 cm⁻¹ along x, 947.5–996.2 cm⁻¹ along y and 530.6–553.8 cm⁻¹ along z. Such a band can end within 1 cm⁻¹ of a mode, and so at a crossing that the table leaves out.

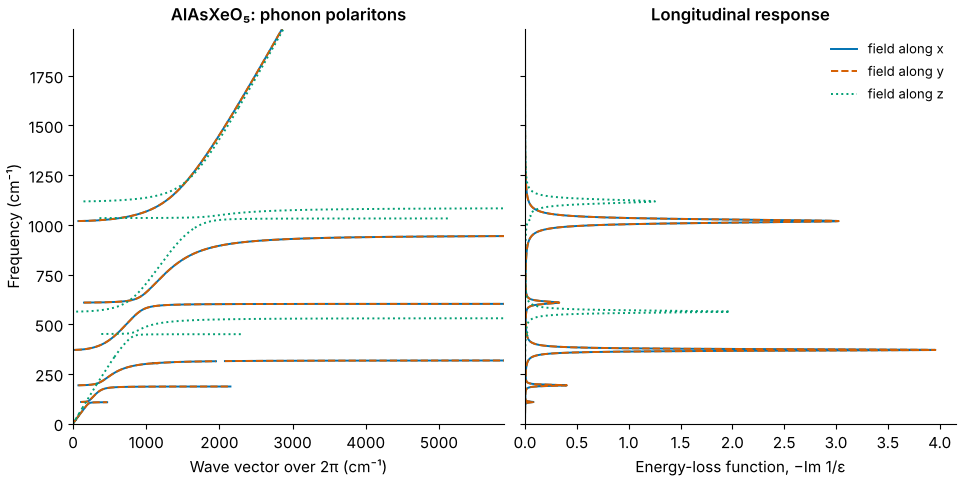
Left: the dispersion of light in polymorph S16 of AlAsXeO5, without damping, for a field along each Cartesian axis. No wave travels where a curve is missing. Right: the energy-loss function with the assumed widths, which peaks at the longitudinal frequencies.

The widest ranges over which it is hyperbolic without a break, on a grid with steps of 0.33 cm⁻¹, are 948–1019, 318–370 and 531–563 cm⁻¹.
